# The search for the structures of Sc2SnI8

The nominal charges in Sc2SnI8 are Sc +3, Sn +2 and I -1. A search relaxed 37177 starts, in cells of up to 44 atoms, and found 2907 distinct states, numbered from the lowest. These energies come from a learned interatomic potential, not from DFT, and are for static structures at zero pressure. They are in meV per atom above the lowest state. A structure is given by its space group, its conventional cell in Å and degrees, and one atom of each site, with its Wyckoff position and fractional coordinates. Wave vectors and meshes refer to the primitive cell that was calculated, which isn't always the one printed. An atom's neighbours are those within 1.2 times the distance of its nearest, with each distance scaled by the two atoms' covalent radii, and any within the sum of those radii.

## The course of the search

Of the states, 37 lie within 5 meV/atom of the lowest, 158 within 10, 1076 within 25, 1519 within 50 and 2393 within 100. After the first search, 3 more lineages each began from starts of their own, and then all were merged. Before the merger the first search ended at 0.0 meV/atom, and the others at +1.4, +1.4 and +1.4. No start reached the lowest state directly: it came from changing or reordering another, so a lower state may well exist. Within 50 meV/atom of it, starts reached 1518 states, 778 of them only once and 225 twice. By the Chao1 estimate about 1337 more in that range were missed.

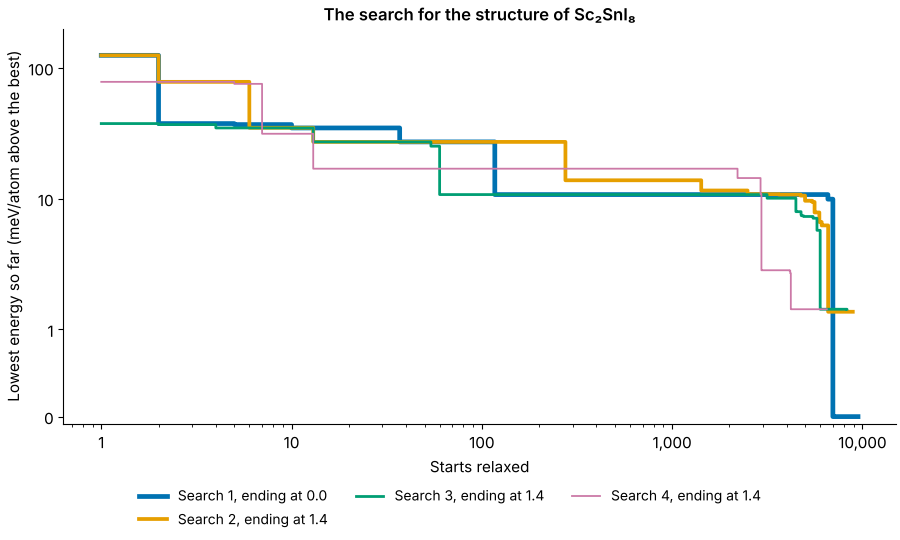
The lowest energy against the number of starts in 4 independent searches, which ended at 0.0, 1.4, 1.4 and 1.4 meV/atom above the lowest state. They were then merged, and 3,960 more starts, not shown, found nothing lower. The energy axis is linear up to 1 meV/atom and logarithmic above.

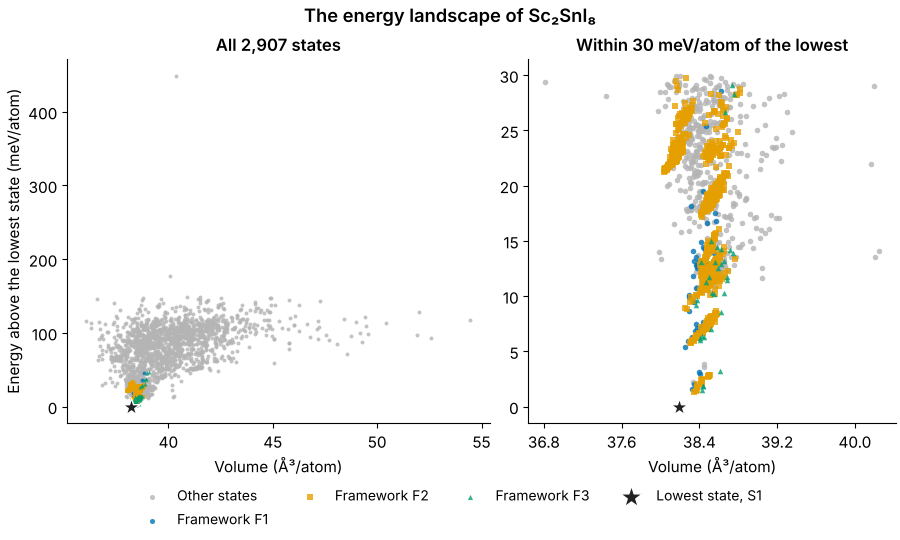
The energy and volume of the 2,907 states that the search relaxed fully, of which 1,300 lie within 30 meV/atom of the lowest. The lowest, S1, has space group P-1 and 38.19 Å³/atom. Only the lower starts were followed to the end, so high states are under-counted. A framework's colour marks any state that loosely matches its geometry, in a cell of any size.

## The low-lying structures

S1, with 22 atoms in the cell that was calculated:
P-1; a 7.331, b 7.944, c 16.748, α 78.2, β 77.4, γ 62.7
Sc 2i 0.250 0.560 0.441
Sc 2i 0.244 0.800 0.198
Sn 2i 0.743 0.929 0.076
I 2i 0.259 0.148 0.115
I 2i 0.805 0.770 0.475
I 2i 0.220 0.687 0.050
I 2i 0.278 0.896 0.349
I 2i 0.687 0.588 0.163
I 2i 0.801 0.013 0.231
I 2i 0.694 0.342 0.414
I 2i 0.779 0.539 0.710
Sc has 6 I at 2.87–2.89 Å; Sn has 6 I at 2.97–3.42 Å.
Volume 38.19 Å³/atom. Energy 0.0 meV/atom.
By those neighbours, the Sc polyhedra share edges with one another and form chains; the Sn polyhedra share edges with one another and form chains. All the bonds between cations and anions together form sheets.

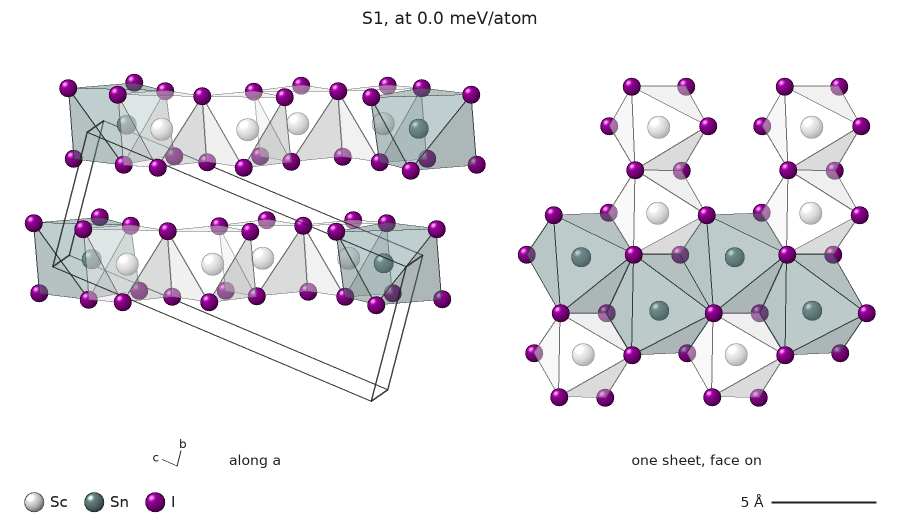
S1, at 0.0 meV/atom, seen along a (left) and as one sheet, face on (right), with its conventional cell outlined. Polyhedra are drawn round Sc and Sn.

S2, with 44 atoms in the cell that was calculated:
P-1; a 7.317, b 14.406, c 17.013, α 72.9, β 89.9, γ 80.4
Sc 2i 0.250 0.997 0.802
Sc 2i 0.246 0.497 0.802
Sc 2i 0.750 0.500 0.441
Sc 2i 0.750 0.000 0.441
Sn 2i 0.253 0.503 0.074
Sn 2i 0.250 0.001 0.075
I 2i 0.357 0.128 0.885
I 2i 0.048 0.629 0.884
I 2i 0.858 0.133 0.048
I 2i 0.564 0.634 0.049
I 2i 0.469 0.378 0.475
I 2i 0.113 0.879 0.473
I 2i 0.967 0.377 0.585
I 2i 0.613 0.876 0.585
I 2i 0.137 0.876 0.710
I 2i 0.441 0.377 0.711
I 2i 0.527 0.620 0.774
I 2i 0.889 0.121 0.771
I 2i 0.036 0.625 0.167
I 2i 0.388 0.126 0.165
I 2i 0.635 0.881 0.349
I 2i 0.945 0.379 0.349
Sc has 6 I at 2.86–2.89 Å; Sn has 6 I at 2.96–3.42 Å.
Volume 38.35 Å³/atom. Energy +1.4 meV/atom.
By those neighbours, the Sc polyhedra share edges with one another and form chains; the Sn polyhedra share edges with one another and form chains. All the bonds between cations and anions together form sheets.

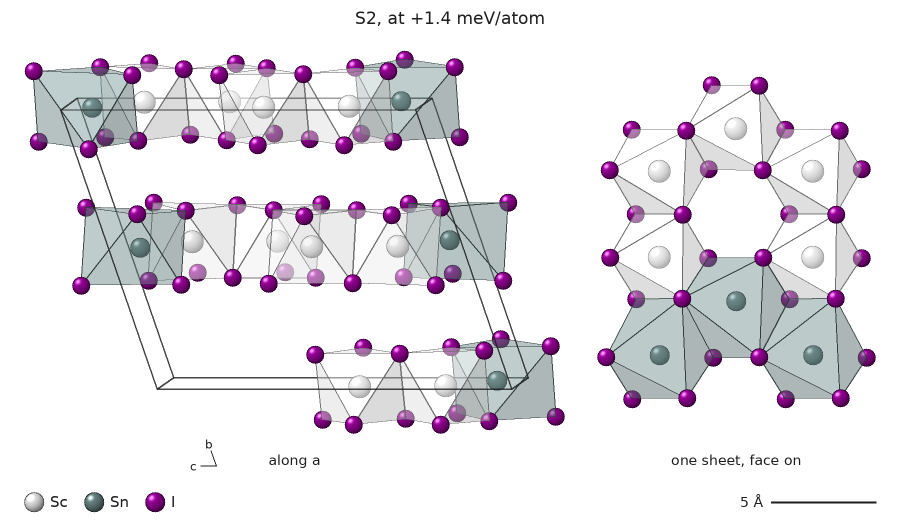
S2, at +1.4 meV/atom, seen along a (left) and as one sheet, face on (right), with its conventional cell outlined. Polyhedra are drawn round Sc and Sn.

S3, with 44 atoms in the cell that was calculated:
P21; a 7.318, b 13.561, c 17.010, α 90.0, β 90.1, γ 90.0
Sc 2a 0.665 0.992 0.261
Sc 2a 0.830 0.491 0.136
Sc 2a 0.665 0.992 0.502
Sc 2a 0.835 0.492 0.379
Sn 2a 0.670 0.992 0.988
Sn 2a 0.834 0.491 0.862
I 2a 0.508 0.614 0.136
I 2a 0.012 0.614 0.740
I 2a 0.679 0.370 0.258
I 2a 0.815 0.862 0.145
I 2a 0.850 0.867 0.867
I 2a 0.323 0.860 0.980
I 2a 0.655 0.367 0.740
I 2a 0.843 0.869 0.617
I 2a 0.512 0.614 0.383
I 2a 0.014 0.615 0.492
I 2a 0.659 0.371 0.495
I 2a 0.820 0.870 0.382
I 2a 0.979 0.623 0.020
I 2a 0.514 0.123 0.145
I 2a 0.986 0.613 0.257
I 2a 0.487 0.614 0.619
Sc has 6 I at 2.86–2.89 Å; Sn has 6 I at 2.96–3.41 Å.
Volume 38.36 Å³/atom. Energy +1.4 meV/atom.
By those neighbours, the Sc polyhedra share edges with one another and form chains; the Sn polyhedra share edges with one another and form chains. All the bonds between cations and anions together form sheets.

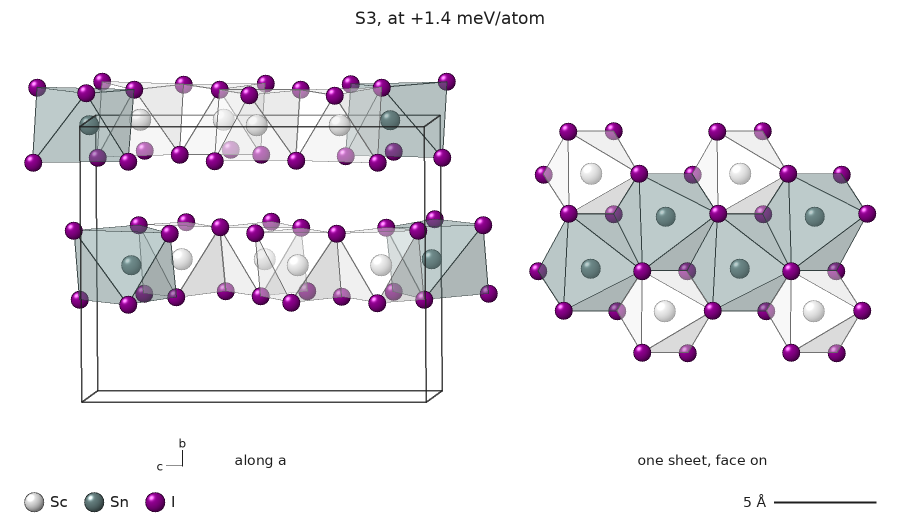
S3, at +1.4 meV/atom, seen along a (left) and as one sheet, face on (right), with its conventional cell outlined. Polyhedra are drawn round Sc and Sn.

S4, with 44 atoms in the cell that was calculated:
P1; a 7.318, b 13.785, c 17.004, α 90.0, β 90.0, γ 79.8
Sc 0.084 0.035 0.288
Sc 0.083 0.535 0.165
Sc 0.584 0.035 0.170
Sc 0.584 0.534 0.047
Sc 0.083 0.535 0.407
Sc 0.084 0.034 0.531
Sc 0.584 0.534 0.804
Sc 0.584 0.035 0.928
Sn 0.084 0.534 0.680
Sn 0.084 0.034 0.805
Sn 0.583 0.535 0.529
Sn 0.584 0.034 0.655
I 0.779 0.903 0.813
I 0.976 0.405 0.523
I 0.278 0.903 0.647
I 0.478 0.403 0.687
I 0.303 0.912 0.174
I 0.447 0.413 0.162
I 0.802 0.913 0.285
I 0.947 0.412 0.051
I 0.699 0.655 0.925
I 0.891 0.156 0.410
I 0.196 0.657 0.286
I 0.390 0.157 0.049
I 0.445 0.411 0.408
I 0.304 0.912 0.927
I 0.945 0.410 0.802
I 0.802 0.912 0.533
I 0.890 0.165 0.647
I 0.189 0.664 0.523
I 0.389 0.165 0.812
I 0.692 0.665 0.687
I 0.970 0.413 0.286
I 0.277 0.913 0.410
I 0.469 0.414 0.925
I 0.778 0.913 0.049
I 0.721 0.659 0.407
I 0.864 0.157 0.927
I 0.224 0.658 0.802
I 0.365 0.157 0.533
I 0.720 0.656 0.162
I 0.366 0.157 0.285
I 0.221 0.657 0.050
I 0.865 0.157 0.174
Sc has 6 I at 2.86–2.89 Å; Sn has 6 I at 2.96–3.41 Å.
Volume 38.38 Å³/atom. Energy +1.5 meV/atom.
By those neighbours, the Sc polyhedra share edges with one another and form chains; the Sn polyhedra share edges with one another and form chains. All the bonds between cations and anions together form sheets.

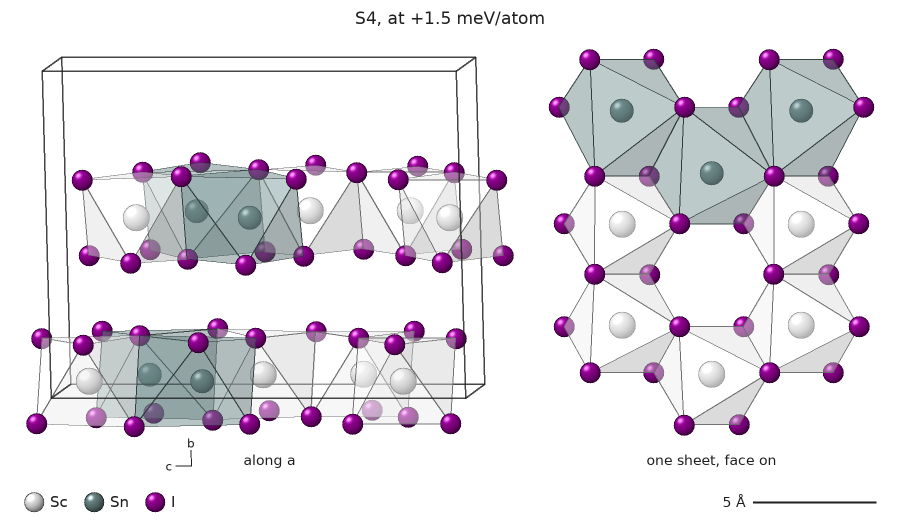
S4, at +1.5 meV/atom, seen along a (left) and as one sheet, face on (right), with its conventional cell outlined. Polyhedra are drawn round Sc and Sn.

S5, with 22 atoms in the cell that was calculated:
P1; a 7.215, b 7.325, c 16.370, α 85.6, β 82.5, γ 80.9
Sc 0.250 0.549 0.228
Sc 0.016 0.541 0.472
Sc 0.367 0.052 0.110
Sc 0.602 0.060 0.866
Sn 0.894 0.041 0.595
Sn 0.726 0.560 0.743
I 0.674 0.425 0.554
I 0.041 0.911 0.195
I 0.129 0.644 0.621
I 0.919 0.432 0.320
I 0.229 0.180 0.501
I 0.794 0.900 0.444
I 0.491 0.956 0.716
I 0.471 0.190 0.254
I 0.145 0.412 0.084
I 0.390 0.421 0.836
I 0.576 0.691 0.143
I 0.823 0.701 0.894
I 0.698 0.169 0.018
I 0.272 0.940 0.958
I 0.345 0.661 0.380
I 0.945 0.175 0.784
Sc has 6 I at 2.86–2.89 Å; Sn has 6 I at 2.97–3.41 Å.
Volume 38.42 Å³/atom. Energy +1.5 meV/atom.
By those neighbours, the Sc polyhedra share edges with one another and form chains; the Sn polyhedra share edges with one another and form chains. All the bonds between cations and anions together form sheets.

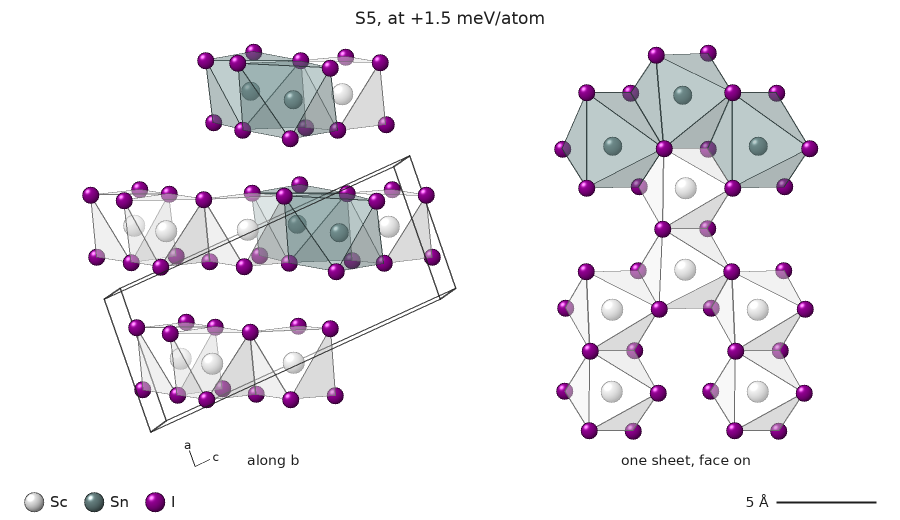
S5, at +1.5 meV/atom, seen along b (left) and as one sheet, face on (right), with its conventional cell outlined. Polyhedra are drawn round Sc and Sn.

S6, with 44 atoms in the cell that was calculated:
P-1; a 7.334, b 14.192, c 16.982, α 107.5, β 90.1, γ 90.2
Sc 2i 0.748 0.251 0.747
Sc 2i 0.751 0.250 0.990
Sc 2i 0.246 0.251 0.628
Sc 2i 0.254 0.250 0.385
Sn 2i 0.253 0.249 0.112
Sn 2i 0.752 0.253 0.263
I 2i 0.892 0.619 0.699
I 2i 0.424 0.129 0.712
I 2i 0.069 0.374 0.773
I 2i 0.904 0.129 0.837
I 2i 0.568 0.374 0.664
I 2i 0.426 0.627 0.582
I 2i 0.407 0.119 0.236
I 2i 0.923 0.130 0.600
I 2i 0.932 0.127 0.351
I 2i 0.600 0.382 0.138
I 2i 0.400 0.127 0.477
I 2i 0.098 0.373 0.536
I 2i 0.897 0.121 0.076
I 2i 0.569 0.874 0.042
I 2i 0.928 0.627 0.978
I 2i 0.401 0.627 0.100
Sc has 6 I at 2.87–2.89 Å; Sn has 6 I at 2.97–3.39 Å.
Volume 38.32 Å³/atom. Energy +1.6 meV/atom.
By those neighbours, the Sc polyhedra share edges with one another and form chains; the Sn polyhedra share edges with one another and form chains. All the bonds between cations and anions together form sheets.

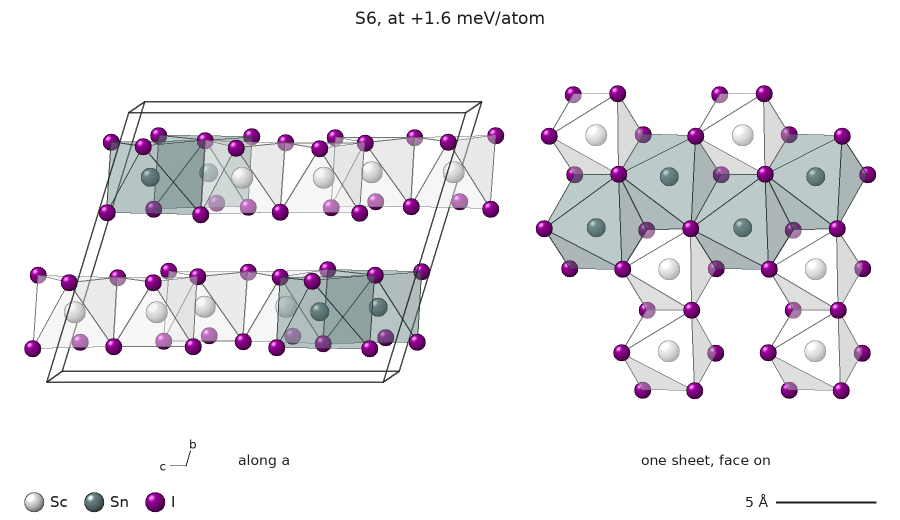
S6, at +1.6 meV/atom, seen along a (left) and as one sheet, face on (right), with its conventional cell outlined. Polyhedra are drawn round Sc and Sn.

S7, with 44 atoms in the cell that was calculated:
P-1; a 7.329, b 15.041, c 16.990, α 115.2, β 90.0, γ 94.2
Sc 2i 0.038 0.251 0.717
Sc 2i 0.045 0.248 0.958
Sc 2i 0.538 0.250 0.597
Sc 2i 0.535 0.247 0.354
Sn 2i 0.543 0.249 0.082
Sn 2i 0.036 0.244 0.230
I 2i 0.599 0.624 0.715
I 2i 0.697 0.129 0.667
I 2i 0.379 0.374 0.758
I 2i 0.175 0.127 0.790
I 2i 0.878 0.373 0.648
I 2i 0.126 0.629 0.603
I 2i 0.662 0.115 0.189
I 2i 0.196 0.129 0.556
I 2i 0.196 0.125 0.310
I 2i 0.915 0.377 0.125
I 2i 0.672 0.127 0.430
I 2i 0.403 0.371 0.520
I 2i 0.178 0.116 0.024
I 2i 0.293 0.875 0.086
I 2i 0.617 0.628 0.995
I 2i 0.095 0.630 0.115
Sc has 6 I at 2.86–2.89 Å; Sn has 6 I at 2.97–3.40 Å.
Volume 38.40 Å³/atom. Energy +1.7 meV/atom.
By those neighbours, the Sc polyhedra share edges with one another and form chains; the Sn polyhedra share edges with one another and form chains. All the bonds between cations and anions together form sheets.

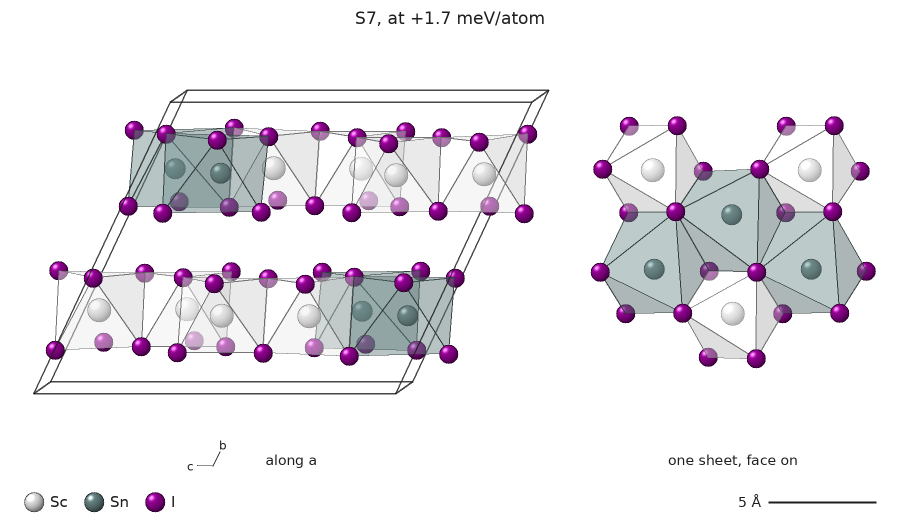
S7, at +1.7 meV/atom, seen along a (left) and as one sheet, face on (right), with its conventional cell outlined. Polyhedra are drawn round Sc and Sn.

S8, with 44 atoms in the cell that was calculated:
P1; a 7.326, b 14.202, c 16.987, α 81.4, β 90.0, γ 75.2
Sc 0.276 0.500 0.024
Sc 0.190 0.000 0.087
Sc 0.692 0.003 0.483
Sc 0.775 0.503 0.420
Sc 0.693 0.001 0.726
Sc 0.770 0.501 0.663
Sc 0.271 0.500 0.782
Sc 0.193 0.001 0.844
Sn 0.192 0.002 0.360
Sn 0.276 0.502 0.298
Sn 0.777 0.501 0.147
Sn 0.691 0.000 0.210
I 0.363 0.630 0.124
I 0.974 0.132 0.186
I 0.863 0.634 0.287
I 0.478 0.134 0.350
I 0.432 0.879 0.745
I 0.152 0.379 0.682
I 0.931 0.879 0.855
I 0.652 0.378 0.792
I 0.184 0.377 0.919
I 0.403 0.878 0.980
I 0.979 0.124 0.950
I 0.895 0.624 0.009
I 0.955 0.123 0.469
I 0.395 0.627 0.403
I 0.681 0.380 0.556
I 0.904 0.879 0.619
I 0.658 0.378 0.039
I 0.930 0.878 0.103
I 0.156 0.381 0.436
I 0.433 0.880 0.498
I 0.480 0.126 0.590
I 0.866 0.624 0.528
I 0.454 0.120 0.072
I 0.367 0.622 0.888
I 0.404 0.869 0.219
I 0.193 0.370 0.158
I 0.888 0.621 0.765
I 0.456 0.122 0.826
I 0.387 0.623 0.652
I 0.957 0.122 0.714
I 0.910 0.871 0.385
I 0.692 0.372 0.320
Sc has 6 I at 2.86–2.89 Å; Sn has 6 I at 2.96–3.40 Å.
Volume 38.37 Å³/atom. Energy +1.8 meV/atom.
By those neighbours, the Sc polyhedra share edges with one another and form chains; the Sn polyhedra share edges with one another and form chains. All the bonds between cations and anions together form sheets.

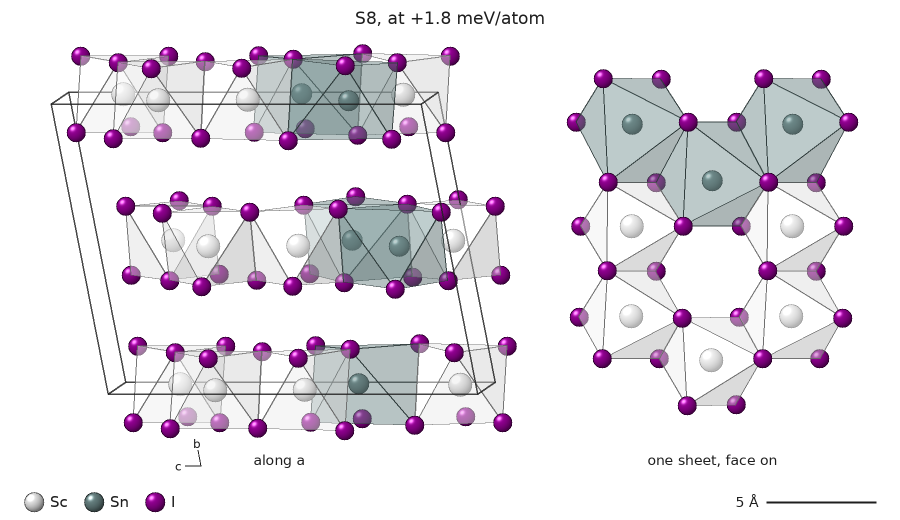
S8, at +1.8 meV/atom, seen along a (left) and as one sheet, face on (right), with its conventional cell outlined. Polyhedra are drawn round Sc and Sn.

S9, with 44 atoms in the cell that was calculated:
P1; a 7.326, b 13.782, c 16.986, α 98.8, β 90.1, γ 95.0
Sc 0.126 0.031 0.248
Sc 0.373 0.531 0.186
Sc 0.625 0.030 0.129
Sc 0.873 0.530 0.067
Sc 0.372 0.532 0.428
Sc 0.127 0.032 0.491
Sc 0.870 0.529 0.825
Sc 0.621 0.029 0.887
Sn 0.370 0.530 0.701
Sn 0.121 0.029 0.764
Sn 0.871 0.531 0.551
Sn 0.626 0.032 0.614
I 0.755 0.907 0.993
I 0.200 0.402 0.528
I 0.256 0.902 0.591
I 0.697 0.399 0.691
I 0.284 0.908 0.118
I 0.677 0.410 0.169
I 0.785 0.908 0.229
I 0.175 0.407 0.056
I 0.044 0.652 0.961
I 0.994 0.154 0.384
I 0.544 0.655 0.322
I 0.491 0.152 0.023
I 0.671 0.408 0.413
I 0.281 0.906 0.872
I 0.169 0.405 0.807
I 0.786 0.910 0.477
I 0.999 0.163 0.623
I 0.543 0.662 0.561
I 0.489 0.161 0.788
I 0.042 0.661 0.725
I 0.201 0.409 0.292
I 0.257 0.909 0.355
I 0.700 0.407 0.932
I 0.747 0.899 0.753
I 0.068 0.652 0.442
I 0.962 0.151 0.901
I 0.568 0.649 0.841
I 0.468 0.155 0.506
I 0.070 0.652 0.197
I 0.469 0.152 0.259
I 0.569 0.651 0.085
I 0.967 0.152 0.148
Sc has 6 I at 2.86–2.89 Å; Sn has 6 I at 2.96–3.40 Å.
Volume 38.37 Å³/atom. Energy +1.8 meV/atom.
By those neighbours, the Sc polyhedra share edges with one another and form chains; the Sn polyhedra share edges with one another and form chains. All the bonds between cations and anions together form sheets.

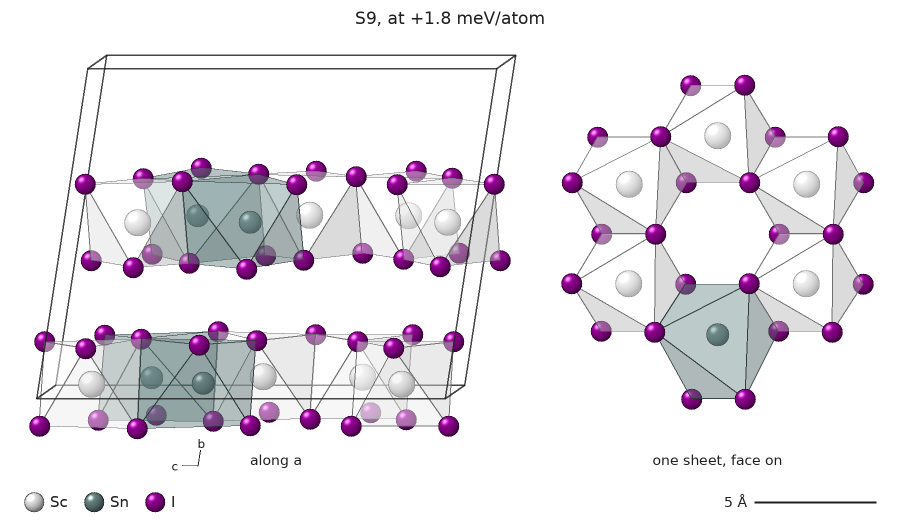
S9, at +1.8 meV/atom, seen along a (left) and as one sheet, face on (right), with its conventional cell outlined. Polyhedra are drawn round Sc and Sn.

S10, with 44 atoms in the cell that was calculated:
P-1; a 7.327, b 13.818, c 16.994, α 81.0, β 89.8, γ 84.5
Sc 2i 0.124 0.749 0.590
Sc 2i 0.123 0.748 0.833
Sc 2i 0.626 0.750 0.472
Sc 2i 0.630 0.753 0.229
Sn 2i 0.623 0.748 0.956
Sn 2i 0.130 0.753 0.106
I 2i 0.192 0.377 0.870
I 2i 0.426 0.871 0.572
I 2i 0.825 0.627 0.601
I 2i 0.950 0.871 0.697
I 2i 0.324 0.629 0.490
I 2i 0.667 0.372 0.758
I 2i 0.460 0.884 0.096
I 2i 0.926 0.872 0.461
I 2i 0.931 0.872 0.216
I 2i 0.295 0.617 0.966
I 2i 0.454 0.875 0.335
I 2i 0.800 0.629 0.366
I 2i 0.948 0.880 0.932
I 2i 0.578 0.131 0.182
I 2i 0.176 0.375 0.151
I 2i 0.703 0.373 0.273
Sc has 6 I at 2.86–2.89 Å; Sn has 6 I at 2.97–3.40 Å.
Volume 38.44 Å³/atom. Energy +1.8 meV/atom.
By those neighbours, the Sc polyhedra share edges with one another and form chains; the Sn polyhedra share edges with one another and form chains. All the bonds between cations and anions together form sheets.

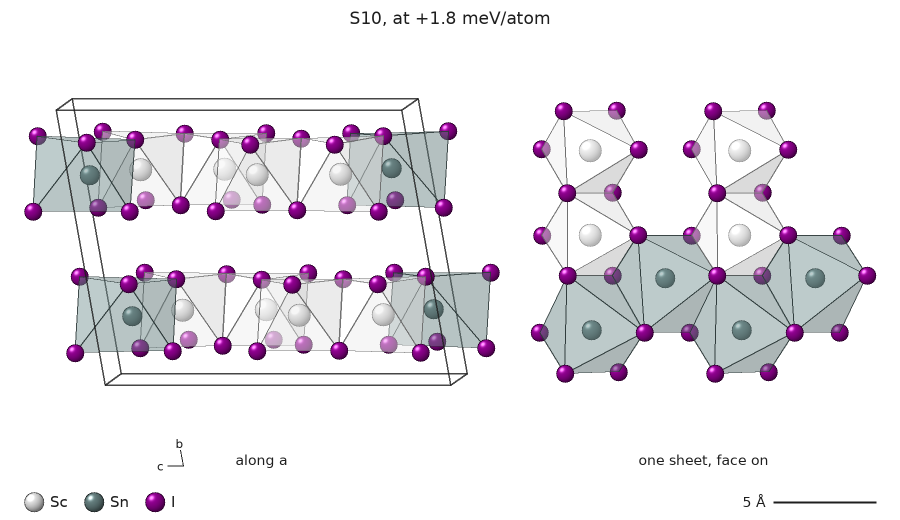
S10, at +1.8 meV/atom, seen along a (left) and as one sheet, face on (right), with its conventional cell outlined. Polyhedra are drawn round Sc and Sn.

S11, with 22 atoms in the cell that was calculated:
P-1; a 7.225, b 7.328, c 16.992, α 90.0, β 90.0, γ 70.0
Sc 2i 0.001 0.750 0.940
Sc 2i 0.001 0.750 0.698
Sn 2i 0.001 0.250 0.575
I 2i 0.738 0.989 0.582
I 2i 0.759 0.508 0.944
I 2i 0.263 0.512 0.582
I 2i 0.753 0.983 0.820
I 2i 0.242 0.990 0.699
I 2i 0.760 0.510 0.699
I 2i 0.243 0.992 0.944
I 2i 0.753 0.483 0.181
Sc has 6 I at 2.86–2.88 Å; Sn has 6 I at 2.97–3.39 Å.
Volume 38.43 Å³/atom. Energy +1.9 meV/atom.
By those neighbours, the Sc polyhedra share edges with one another and form chains; the Sn polyhedra share edges with one another and form chains. All the bonds between cations and anions together form sheets.

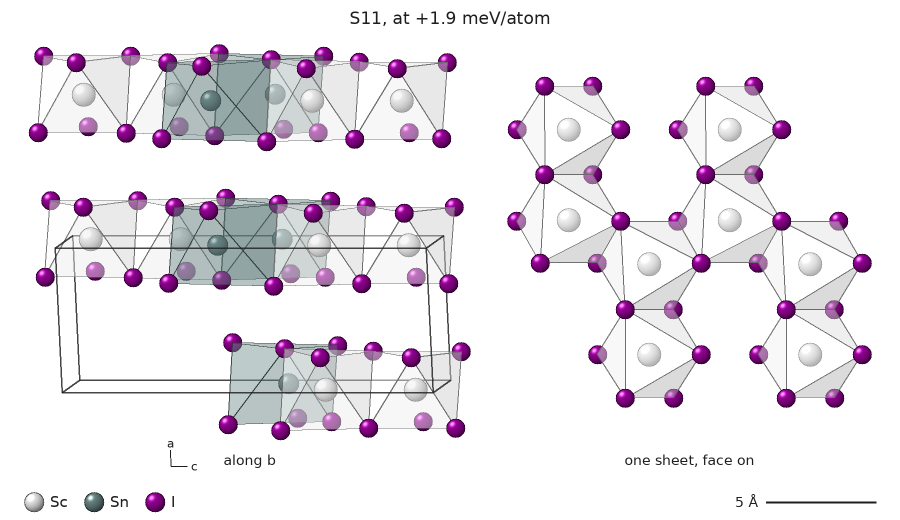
S11, at +1.9 meV/atom, seen along b (left) and as one sheet, face on (right), with its conventional cell outlined. Polyhedra are drawn round Sc and Sn.

S12, with 44 atoms in the cell that was calculated:
P-1; a 7.324, b 14.211, c 16.983, α 107.4, β 90.0, γ 90.1
Sc 2i 0.501 0.750 0.565
Sc 2i 0.500 0.749 0.323
Sc 2i 0.001 0.750 0.684
Sc 2i 0.996 0.749 0.927
Sn 2i 0.999 0.747 0.200
Sn 2i 0.496 0.747 0.050
I 2i 0.156 0.383 0.991
I 2i 0.176 0.871 0.598
I 2i 0.314 0.625 0.897
I 2i 0.653 0.872 0.474
I 2i 0.147 0.878 0.076
I 2i 0.820 0.626 0.293
I 2i 0.678 0.872 0.711
I 2i 0.675 0.871 0.959
I 2i 0.349 0.626 0.414
I 2i 0.823 0.628 0.539
I 2i 0.153 0.872 0.837
I 2i 0.349 0.617 0.175
I 2i 0.649 0.878 0.238
I 2i 0.677 0.371 0.350
I 2i 0.154 0.373 0.226
I 2i 0.178 0.871 0.352
Sc has 6 I at 2.87–2.89 Å; Sn has 6 I at 2.97–3.40 Å.
Volume 38.34 Å³/atom. Energy +2.0 meV/atom.
By those neighbours, the Sc polyhedra share edges with one another and form chains; the Sn polyhedra share edges with one another and form chains. All the bonds between cations and anions together form sheets.

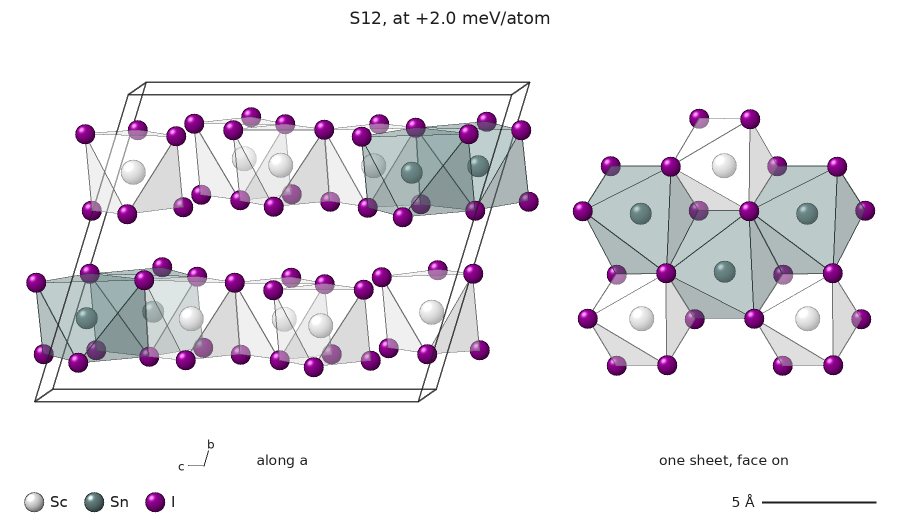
S12, at +2.0 meV/atom, seen along a (left) and as one sheet, face on (right), with its conventional cell outlined. Polyhedra are drawn round Sc and Sn.

S13, with 44 atoms in the cell that was calculated:
P1; a 7.326, b 15.451, c 16.995, α 65.4, β 89.9, γ 76.4
Sc 0.295 0.997 0.855
Sc 0.375 0.498 0.919
Sc 0.878 0.502 0.314
Sc 0.792 0.001 0.250
Sc 0.874 0.500 0.557
Sc 0.794 0.002 0.492
Sc 0.295 0.001 0.611
Sc 0.375 0.499 0.676
Sn 0.374 0.505 0.190
Sn 0.294 0.998 0.128
Sn 0.795 0.996 0.978
Sn 0.876 0.499 0.042
I 0.382 0.127 0.922
I 0.156 0.631 0.982
I 0.879 0.129 0.082
I 0.667 0.633 0.148
I 0.612 0.378 0.607
I 0.177 0.882 0.539
I 0.110 0.379 0.718
I 0.677 0.878 0.653
I 0.201 0.878 0.777
I 0.589 0.376 0.844
I 0.636 0.620 0.873
I 0.915 0.121 0.810
I 0.137 0.625 0.269
I 0.409 0.123 0.203
I 0.699 0.880 0.417
I 0.089 0.380 0.481
I 0.675 0.874 0.901
I 0.117 0.374 0.967
I 0.172 0.878 0.297
I 0.616 0.381 0.357
I 0.662 0.623 0.390
I 0.880 0.126 0.323
I 0.162 0.621 0.752
I 0.387 0.121 0.688
I 0.584 0.372 0.086
I 0.210 0.866 0.021
I 0.912 0.123 0.561
I 0.635 0.622 0.626
I 0.413 0.125 0.451
I 0.137 0.622 0.516
I 0.096 0.371 0.248
I 0.707 0.870 0.184
Sc has 6 I at 2.86–2.89 Å; Sn has 6 I at 2.97–3.41 Å.
Volume 38.41 Å³/atom. Energy +2.0 meV/atom.
By those neighbours, the Sc polyhedra share edges with one another and form chains; the Sn polyhedra share edges with one another and form chains. All the bonds between cations and anions together form sheets.

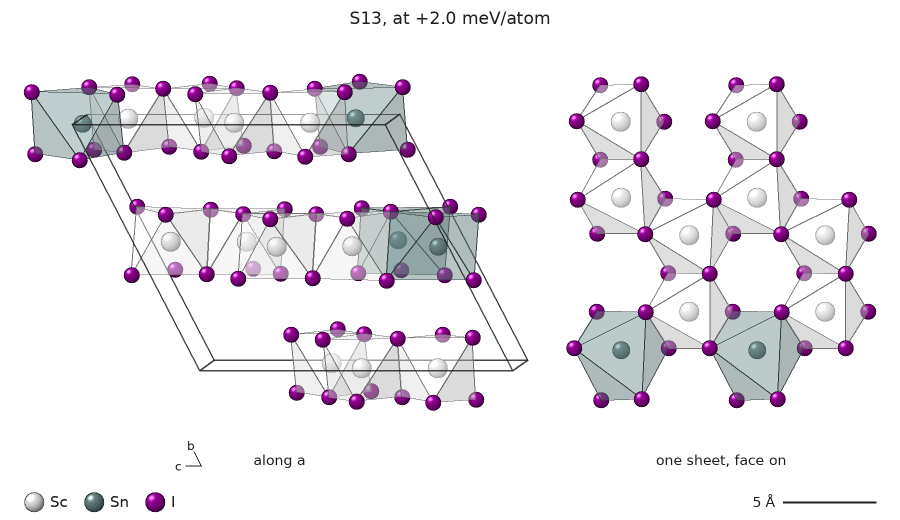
S13, at +2.0 meV/atom, seen along a (left) and as one sheet, face on (right), with its conventional cell outlined. Polyhedra are drawn round Sc and Sn.

S14, with 44 atoms in the cell that was calculated:
P21; a 7.335, b 13.568, c 16.966, α 90.0, β 90.0, γ 90.0
Sc 2a 0.413 0.966 0.559
Sc 2a 0.088 0.466 0.560
Sc 2a 0.085 0.464 0.802
Sc 2a 0.416 0.964 0.801
Sn 2a 0.084 0.465 0.076
Sn 2a 0.415 0.965 0.075
I 2a 0.766 0.095 0.081
I 2a 0.267 0.095 0.919
I 2a 0.234 0.088 0.444
I 2a 0.734 0.088 0.555
I 2a 0.435 0.342 0.320
I 2a 0.935 0.342 0.680
I 2a 0.765 0.587 0.802
I 2a 0.264 0.587 0.198
I 2a 0.567 0.834 0.918
I 2a 0.934 0.333 0.918
I 2a 0.236 0.589 0.681
I 2a 0.265 0.088 0.681
I 2a 0.407 0.344 0.801
I 2a 0.906 0.344 0.200
I 2a 0.411 0.345 0.557
I 2a 0.089 0.845 0.556
Sc has 6 I at 2.86–2.88 Å; Sn has 6 I at 2.97–3.39 Å.
Volume 38.37 Å³/atom. Energy +2.0 meV/atom.
By those neighbours, the Sc polyhedra share edges with one another and form chains; the Sn polyhedra share edges with one another and form chains. All the bonds between cations and anions together form sheets.

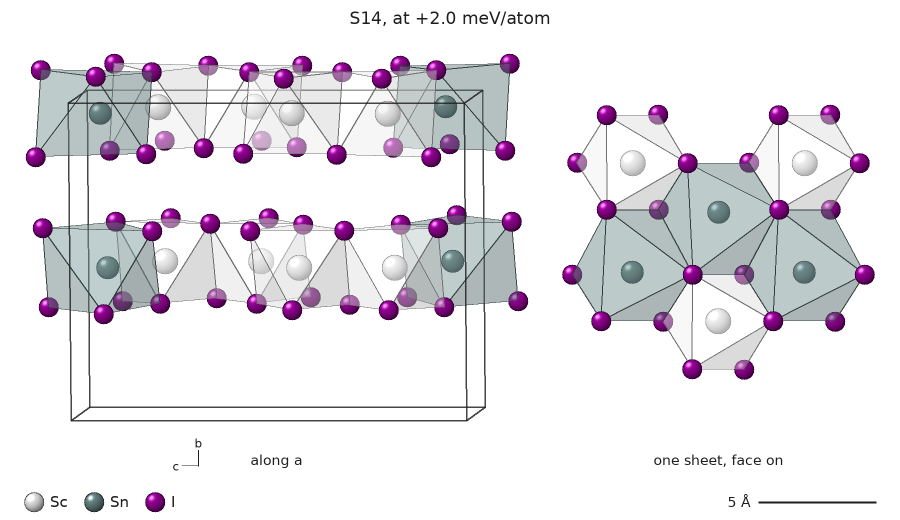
S14, at +2.0 meV/atom, seen along a (left) and as one sheet, face on (right), with its conventional cell outlined. Polyhedra are drawn round Sc and Sn.

S15, with 44 atoms in the cell that was calculated:
P1; a 7.326, b 15.070, c 16.993, α 64.7, β 90.0, γ 85.5
Sc 0.716 0.499 0.686
Sc 0.960 0.000 0.749
Sc 0.457 0.003 0.144
Sc 0.209 0.502 0.081
Sc 0.461 0.001 0.387
Sc 0.210 0.503 0.323
Sc 0.711 0.502 0.442
Sc 0.961 0.000 0.506
Sn 0.956 0.004 0.021
Sn 0.711 0.500 0.959
Sn 0.216 0.496 0.810
Sn 0.460 0.001 0.871
I 0.338 0.626 0.154
I 0.264 0.121 0.458
I 0.868 0.625 0.282
I 0.787 0.121 0.582
I 0.158 0.878 0.437
I 0.551 0.381 0.373
I 0.658 0.879 0.548
I 0.053 0.380 0.483
I 0.579 0.379 0.609
I 0.133 0.877 0.675
I 0.763 0.124 0.346
I 0.868 0.625 0.033
I 0.261 0.123 0.702
I 0.368 0.624 0.393
I 0.077 0.381 0.248
I 0.633 0.881 0.311
I 0.057 0.377 0.730
I 0.660 0.876 0.797
I 0.550 0.380 0.128
I 0.156 0.882 0.189
I 0.788 0.131 0.814
I 0.844 0.623 0.518
I 0.285 0.123 0.221
I 0.340 0.630 0.914
I 0.128 0.874 0.916
I 0.590 0.367 0.851
I 0.848 0.628 0.753
I 0.755 0.128 0.097
I 0.376 0.622 0.643
I 0.286 0.134 0.977
I 0.630 0.872 0.078
I 0.080 0.369 0.017
Sc has 6 I at 2.86–2.89 Å; Sn has 6 I at 2.96–3.41 Å.
Volume 38.41 Å³/atom. Energy +2.1 meV/atom.
By those neighbours, the Sc polyhedra share edges with one another and form chains; the Sn polyhedra share edges with one another and form chains. All the bonds between cations and anions together form sheets.

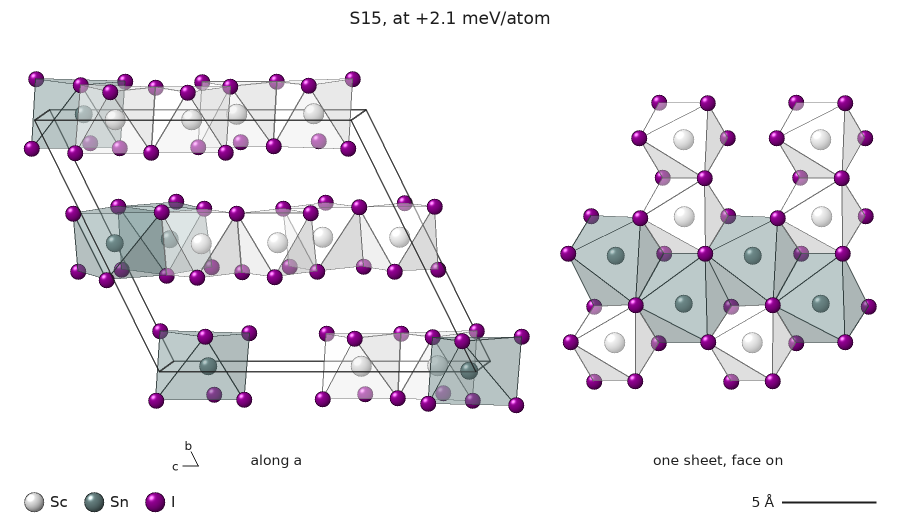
S15, at +2.1 meV/atom, seen along a (left) and as one sheet, face on (right), with its conventional cell outlined. Polyhedra are drawn round Sc and Sn.

S16, with 44 atoms in the cell that was calculated:
P1; a 7.325, b 13.801, c 16.993, α 81.0, β 89.9, γ 85.1
Sc 0.126 0.034 0.301
Sc 0.376 0.533 0.488
Sc 0.625 0.035 0.182
Sc 0.877 0.534 0.369
Sc 0.371 0.536 0.731
Sc 0.127 0.034 0.543
Sc 0.876 0.534 0.127
Sc 0.628 0.033 0.939
Sn 0.375 0.535 0.004
Sn 0.128 0.033 0.816
Sn 0.870 0.539 0.854
Sn 0.629 0.032 0.665
I 0.801 0.901 0.840
I 0.237 0.407 0.865
I 0.298 0.904 0.675
I 0.747 0.405 0.027
I 0.324 0.912 0.202
I 0.718 0.411 0.499
I 0.821 0.914 0.313
I 0.219 0.412 0.389
I 0.010 0.656 0.233
I 0.954 0.156 0.407
I 0.507 0.656 0.594
I 0.453 0.156 0.044
I 0.712 0.413 0.750
I 0.327 0.910 0.954
I 0.216 0.411 0.141
I 0.829 0.910 0.558
I 0.956 0.165 0.643
I 0.496 0.668 0.829
I 0.459 0.161 0.805
I 0.008 0.666 0.996
I 0.246 0.411 0.626
I 0.301 0.912 0.437
I 0.744 0.411 0.264
I 0.800 0.913 0.077
I 0.030 0.657 0.714
I 0.927 0.158 0.922
I 0.535 0.656 0.112
I 0.431 0.155 0.528
I 0.034 0.655 0.469
I 0.428 0.157 0.281
I 0.536 0.656 0.359
I 0.930 0.155 0.171
Sc has 6 I at 2.86–2.89 Å; Sn has 6 I at 2.96–3.41 Å.
Volume 38.42 Å³/atom. Energy +2.1 meV/atom.
By those neighbours, the Sc polyhedra share edges with one another and form chains; the Sn polyhedra share edges with one another and form chains. All the bonds between cations and anions together form sheets.

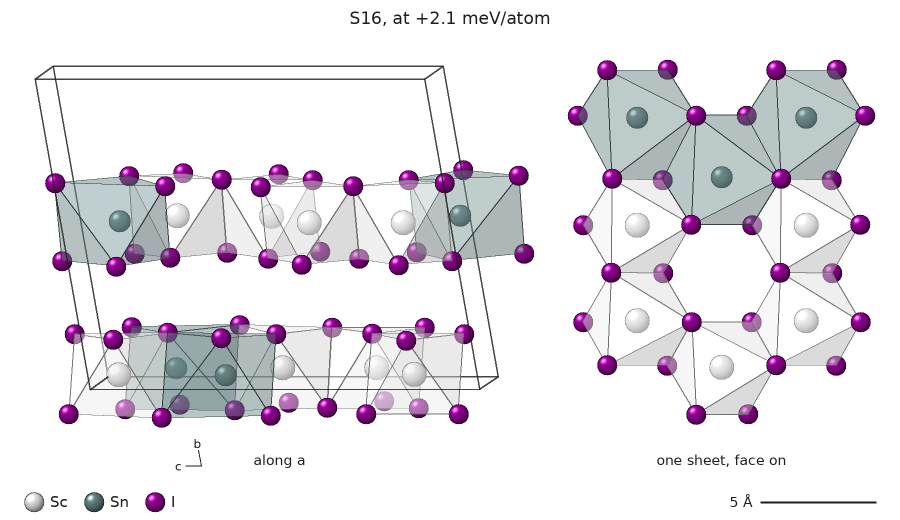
S16, at +2.1 meV/atom, seen along a (left) and as one sheet, face on (right), with its conventional cell outlined. Polyhedra are drawn round Sc and Sn.

S17, with 44 atoms in the cell that was calculated:
P1; a 7.329, b 14.438, c 16.986, α 73.1, β 90.0, γ 79.9
Sc 0.766 0.995 0.183
Sc 0.774 0.496 0.432
Sc 0.269 0.495 0.828
Sc 0.264 0.994 0.580
Sc 0.266 0.495 0.071
Sc 0.265 0.996 0.822
Sc 0.765 0.996 0.941
Sc 0.766 0.494 0.190
Sn 0.770 0.496 0.705
Sn 0.763 0.992 0.457
Sn 0.265 0.993 0.306
Sn 0.272 0.500 0.555
I 0.872 0.124 0.269
I 0.582 0.629 0.515
I 0.369 0.124 0.431
I 0.071 0.628 0.682
I 0.985 0.373 0.104
I 0.629 0.874 0.856
I 0.483 0.374 0.216
I 0.129 0.875 0.968
I 0.654 0.874 0.092
I 0.959 0.371 0.341
I 0.054 0.617 0.400
I 0.402 0.117 0.155
I 0.548 0.617 0.799
I 0.901 0.115 0.548
I 0.153 0.874 0.732
I 0.461 0.372 0.980
I 0.128 0.872 0.213
I 0.497 0.373 0.468
I 0.625 0.870 0.610
I 0.992 0.372 0.857
I 0.073 0.617 0.919
I 0.376 0.117 0.670
I 0.574 0.616 0.281
I 0.873 0.120 0.032
I 0.973 0.367 0.581
I 0.661 0.864 0.331
I 0.399 0.116 0.909
I 0.046 0.616 0.155
I 0.900 0.119 0.796
I 0.545 0.617 0.045
I 0.465 0.366 0.742
I 0.158 0.862 0.497
Sc has 6 I at 2.86–2.89 Å; Sn has 6 I at 2.96–3.40 Å.
Volume 38.43 Å³/atom. Energy +2.1 meV/atom.
By those neighbours, the Sc polyhedra share edges with one another and form chains; the Sn polyhedra share edges with one another and form chains. All the bonds between cations and anions together form sheets.

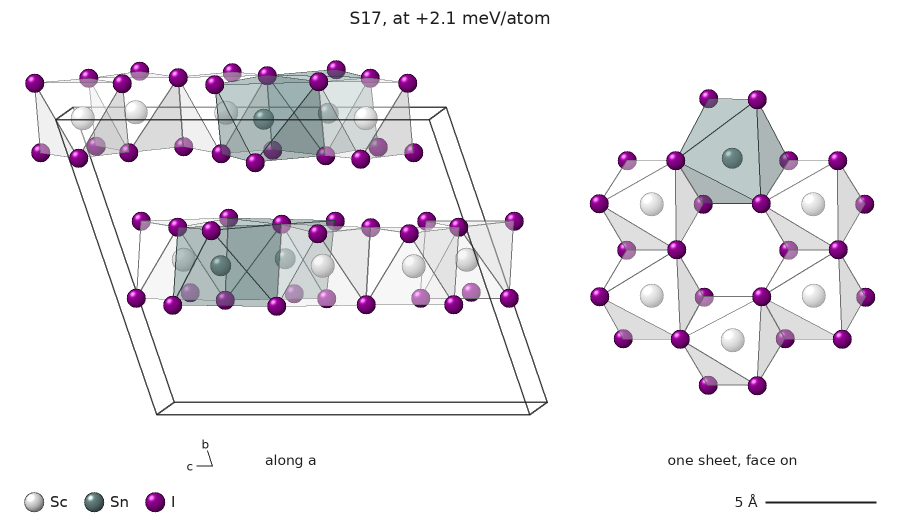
S17, at +2.1 meV/atom, seen along a (left) and as one sheet, face on (right), with its conventional cell outlined. Polyhedra are drawn round Sc and Sn.

S18, with 44 atoms in the cell that was calculated:
P1; a 7.320, b 15.046, c 16.999, α 65.0, β 89.9, γ 85.4
Sc 0.204 0.502 0.040
Sc 0.961 0.000 0.728
Sc 0.463 0.998 0.124
Sc 0.710 0.501 0.436
Sc 0.457 0.003 0.366
Sc 0.710 0.499 0.679
Sc 0.210 0.500 0.798
Sc 0.958 0.003 0.485
Sn 0.963 0.997 0.002
Sn 0.209 0.501 0.313
Sn 0.704 0.504 0.162
Sn 0.462 0.997 0.851
I 0.330 0.634 0.106
I 0.790 0.128 0.798
I 0.841 0.633 0.272
I 0.291 0.127 0.959
I 0.156 0.880 0.416
I 0.053 0.377 0.729
I 0.654 0.882 0.526
I 0.553 0.377 0.839
I 0.075 0.379 0.965
I 0.135 0.881 0.650
I 0.262 0.123 0.684
I 0.862 0.624 0.993
I 0.761 0.122 0.076
I 0.369 0.623 0.390
I 0.577 0.378 0.602
I 0.635 0.880 0.292
I 0.545 0.379 0.089
I 0.662 0.876 0.773
I 0.051 0.378 0.481
I 0.163 0.874 0.171
I 0.286 0.121 0.198
I 0.843 0.622 0.512
I 0.786 0.122 0.563
I 0.341 0.622 0.873
I 0.132 0.869 0.892
I 0.072 0.372 0.204
I 0.868 0.621 0.748
I 0.258 0.126 0.433
I 0.369 0.622 0.638
I 0.759 0.125 0.324
I 0.635 0.866 0.058
I 0.580 0.371 0.368
Sc has 6 I at 2.86–2.89 Å; Sn has 6 I at 2.96–3.41 Å.
Volume 38.42 Å³/atom. Energy +2.1 meV/atom.
By those neighbours, the Sc polyhedra share edges with one another and form chains; the Sn polyhedra share edges with one another and form chains. All the bonds between cations and anions together form sheets.

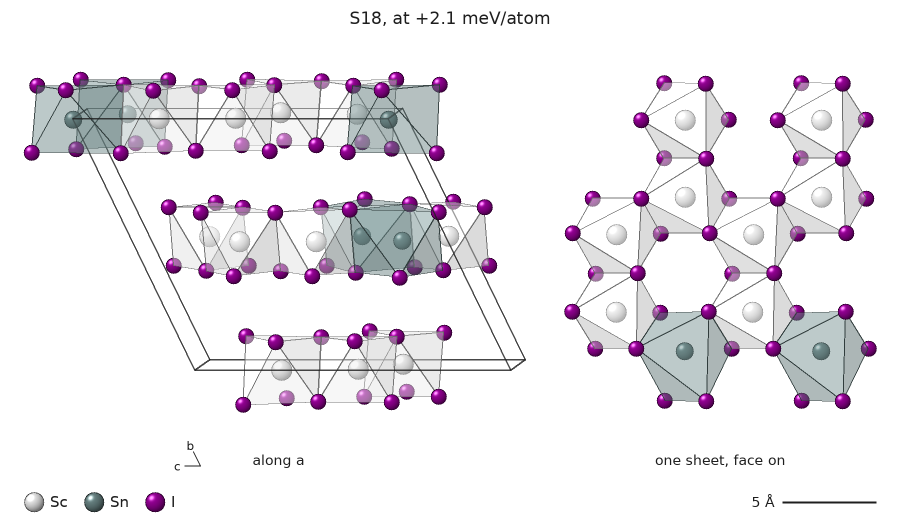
S18, at +2.1 meV/atom, seen along a (left) and as one sheet, face on (right), with its conventional cell outlined. Polyhedra are drawn round Sc and Sn.

S19, with 22 atoms in the cell that was calculated:
P1; a 7.330, b 7.979, c 14.454, α 86.1, β 89.9, γ 89.8
Sc 0.542 0.301 0.789
Sc 0.540 0.058 0.547
Sc 0.040 0.418 0.909
Sc 0.044 0.661 0.151
Sn 0.043 0.942 0.422
Sn 0.541 0.777 0.276
I 0.384 0.747 0.497
I 0.722 0.849 0.094
I 0.683 0.132 0.363
I 0.392 0.995 0.730
I 0.222 0.248 0.488
I 0.861 0.871 0.604
I 0.901 0.586 0.335
I 0.219 0.489 0.733
I 0.364 0.231 0.964
I 0.362 0.471 0.210
I 0.718 0.599 0.844
I 0.886 0.358 0.091
I 0.191 0.725 0.968
I 0.864 0.121 0.853
I 0.697 0.362 0.606
I 0.200 0.972 0.201
Sc has 6 I at 2.87–2.89 Å; Sn has 6 I at 2.96–3.39 Å.
Volume 38.33 Å³/atom. Energy +2.2 meV/atom.
By those neighbours, the Sc polyhedra share edges with one another and form chains; the Sn polyhedra share edges with one another and form chains. All the bonds between cations and anions together form sheets.

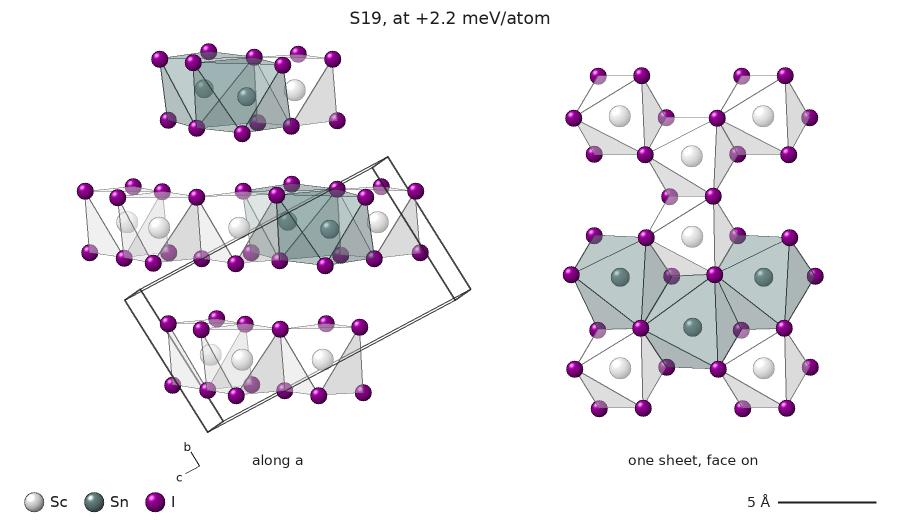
S19, at +2.2 meV/atom, seen along a (left) and as one sheet, face on (right), with its conventional cell outlined. Polyhedra are drawn round Sc and Sn.

S20, with 44 atoms in the cell that was calculated:
P1; a 7.336, b 15.029, c 16.966, α 114.9, β 90.1, γ 94.4
Sc 0.794 0.501 0.041
Sc 0.537 0.000 0.229
Sc 0.038 0.999 0.624
Sc 0.293 0.499 0.438
Sc 0.045 0.999 0.867
Sc 0.294 0.498 0.680
Sc 0.794 0.498 0.798
Sc 0.546 0.000 0.986
Sn 0.537 0.997 0.501
Sn 0.794 0.502 0.315
Sn 0.294 0.502 0.165
Sn 0.037 0.996 0.351
I 0.622 0.372 0.110
I 0.663 0.868 0.296
I 0.122 0.370 0.272
I 0.165 0.867 0.459
I 0.387 0.121 0.915
I 0.990 0.619 0.728
I 0.889 0.121 0.028
I 0.491 0.620 0.840
I 0.963 0.623 0.966
I 0.414 0.124 0.153
I 0.198 0.878 0.180
I 0.094 0.378 0.998
I 0.699 0.877 0.580
I 0.596 0.378 0.390
I 0.464 0.622 0.605
I 0.910 0.122 0.792
I 0.489 0.620 0.083
I 0.876 0.123 0.279
I 0.991 0.619 0.485
I 0.376 0.122 0.668
I 0.174 0.876 0.699
I 0.124 0.375 0.512
I 0.675 0.878 0.062
I 0.626 0.375 0.874
I 0.404 0.128 0.394
I 0.964 0.633 0.206
I 0.101 0.379 0.753
I 0.206 0.878 0.936
I 0.597 0.376 0.638
I 0.705 0.878 0.826
I 0.905 0.128 0.555
I 0.464 0.632 0.372
Sc has 6 I at 2.87–2.89 Å; Sn has 6 I at 2.96–3.40 Å.
Volume 38.42 Å³/atom. Energy +2.4 meV/atom.

S21, with 44 atoms in the cell that was calculated:
P1; a 7.333, b 14.465, c 16.975, α 107.3, β 90.1, γ 99.9
Sc 0.248 0.999 0.323
Sc 0.751 0.498 0.448
Sc 0.252 0.497 0.845
Sc 0.749 0.998 0.718
Sc 0.252 0.498 0.087
Sc 0.751 0.998 0.961
Sc 0.251 0.998 0.080
Sc 0.752 0.500 0.206
Sn 0.752 0.496 0.722
Sn 0.248 0.001 0.596
Sn 0.748 0.001 0.446
Sn 0.250 0.498 0.571
I 0.052 0.870 0.407
I 0.856 0.366 0.530
I 0.552 0.870 0.568
I 0.356 0.366 0.695
I 0.616 0.621 0.122
I 0.471 0.119 0.995
I 0.117 0.620 0.233
I 0.972 0.120 0.106
I 0.444 0.121 0.232
I 0.643 0.623 0.359
I 0.387 0.379 0.416
I 0.525 0.876 0.294
I 0.889 0.377 0.817
I 0.028 0.876 0.686
I 0.944 0.120 0.870
I 0.143 0.621 0.997
I 0.969 0.121 0.352
I 0.112 0.623 0.482
I 0.470 0.121 0.751
I 0.614 0.619 0.875
I 0.361 0.374 0.935
I 0.560 0.874 0.808
I 0.861 0.376 0.296
I 0.056 0.876 0.170
I 0.645 0.625 0.600
I 0.441 0.131 0.472
I 0.533 0.877 0.046
I 0.388 0.378 0.172
I 0.031 0.876 0.935
I 0.887 0.378 0.061
I 0.145 0.628 0.762
I 0.941 0.130 0.635
Sc has 6 I at 2.86–2.89 Å; Sn has 6 I at 2.97–3.40 Å.
Volume 38.43 Å³/atom. Energy +2.4 meV/atom.

S22, with 44 atoms in the cell that was calculated:
P1; a 7.327, b 16.216, c 16.217, α 63.1, β 81.2, γ 81.2
Sc 0.655 0.844 0.162
Sc 0.153 0.092 0.411
Sc 0.653 0.488 0.015
Sc 0.155 0.239 0.766
Sc 0.654 0.733 0.774
Sc 0.151 0.481 0.523
Sc 0.651 0.601 0.404
Sc 0.154 0.852 0.655
Sn 0.154 0.365 0.137
Sn 0.654 0.117 0.890
Sn 0.155 0.967 0.040
Sn 0.654 0.214 0.287
I 0.463 0.026 0.111
I 0.261 0.275 0.357
I 0.962 0.188 0.948
I 0.761 0.435 0.197
I 0.018 0.676 0.710
I 0.870 0.425 0.458
I 0.518 0.787 0.599
I 0.370 0.535 0.347
I 0.847 0.662 0.221
I 0.042 0.910 0.473
I 0.792 0.157 0.470
I 0.934 0.904 0.224
I 0.292 0.548 0.080
I 0.433 0.302 0.826
I 0.347 0.299 0.584
I 0.542 0.551 0.832
I 0.376 0.784 0.099
I 0.517 0.029 0.354
I 0.875 0.177 0.706
I 0.016 0.431 0.952
I 0.763 0.670 0.957
I 0.959 0.421 0.705
I 0.264 0.035 0.592
I 0.459 0.783 0.344
I 0.049 0.142 0.229
I 0.852 0.896 0.980
I 0.931 0.657 0.469
I 0.791 0.909 0.721
I 0.431 0.547 0.579
I 0.291 0.798 0.831
I 0.548 0.307 0.064
I 0.351 0.058 0.818
Sc has 6 I at 2.87–2.89 Å; Sn has 6 I at 2.97–3.40 Å.
Volume 38.43 Å³/atom. Energy +2.5 meV/atom.

S23, with 44 atoms in the cell that was calculated:
P21; a 7.335, b 13.603, c 16.971, α 90.0, β 90.2, γ 90.0
Sc 2a 0.912 0.967 0.934
Sc 2a 0.588 0.466 0.186
Sc 2a 0.587 0.465 0.429
Sc 2a 0.912 0.966 0.176
Sn 2a 0.589 0.466 0.702
Sn 2a 0.912 0.963 0.448
I 2a 0.229 0.090 0.177
I 2a 0.760 0.089 0.055
I 2a 0.735 0.086 0.570
I 2a 0.265 0.089 0.692
I 2a 0.934 0.345 0.946
I 2a 0.434 0.343 0.307
I 2a 0.238 0.595 0.707
I 2a 0.765 0.588 0.071
I 2a 0.063 0.833 0.291
I 2a 0.441 0.336 0.547
I 2a 0.741 0.594 0.546
I 2a 0.733 0.088 0.819
I 2a 0.906 0.341 0.429
I 2a 0.409 0.344 0.825
I 2a 0.911 0.346 0.182
I 2a 0.590 0.844 0.930
Sc has 6 I at 2.86–2.89 Å; Sn has 6 I at 2.97–3.38 Å.
Volume 38.48 Å³/atom. Energy +2.7 meV/atom.

S24, with 44 atoms in the cell that was calculated:
P1; a 7.336, b 13.795, c 16.969, α 98.4, β 90.2, γ 94.4
Sc 0.370 0.007 0.732
Sc 0.116 0.508 0.046
Sc 0.871 0.008 0.127
Sc 0.618 0.507 0.441
Sc 0.370 0.006 0.489
Sc 0.121 0.507 0.802
Sc 0.871 0.008 0.371
Sc 0.621 0.507 0.683
Sn 0.373 0.010 0.004
Sn 0.117 0.509 0.318
Sn 0.869 0.007 0.854
Sn 0.618 0.507 0.169
I 0.777 0.387 0.030
I 0.176 0.888 0.112
I 0.281 0.385 0.425
I 0.670 0.884 0.717
I 0.464 0.627 0.814
I 0.038 0.136 0.024
I 0.984 0.638 0.177
I 0.572 0.133 0.142
I 0.042 0.130 0.264
I 0.990 0.631 0.938
I 0.174 0.885 0.360
I 0.453 0.631 0.063
I 0.485 0.638 0.339
I 0.067 0.129 0.500
I 0.961 0.628 0.701
I 0.541 0.140 0.862
I 0.783 0.385 0.783
I 0.200 0.884 0.596
I 0.280 0.386 0.673
I 0.679 0.888 0.473
I 0.485 0.629 0.577
I 0.066 0.128 0.746
I 0.955 0.630 0.456
I 0.540 0.129 0.625
I 0.248 0.378 0.148
I 0.202 0.878 0.834
I 0.750 0.377 0.310
I 0.700 0.877 0.996
I 0.250 0.384 0.911
I 0.700 0.886 0.234
I 0.753 0.384 0.547
I 0.564 0.127 0.389
Sc has 6 I at 2.87–2.89 Å; Sn has 6 I at 2.97–3.39 Å.
Volume 38.49 Å³/atom. Energy +2.7 meV/atom.

S25, with 44 atoms in the cell that was calculated:
P1; a 7.341, b 13.604, c 16.960, α 90.0, β 90.2, γ 90.0
Sc 0.907 0.993 0.240
Sc 0.088 0.493 0.866
Sc 0.409 0.992 0.635
Sc 0.590 0.493 0.261
Sc 0.912 0.993 0.996
Sc 0.085 0.493 0.624
Sc 0.411 0.993 0.877
Sc 0.585 0.492 0.505
Sn 0.907 0.992 0.512
Sn 0.090 0.493 0.137
Sn 0.407 0.993 0.363
Sn 0.590 0.492 0.989
I 0.409 0.614 0.867
I 0.088 0.114 0.634
I 0.912 0.612 0.262
I 0.586 0.112 0.239
I 0.237 0.370 0.745
I 0.754 0.863 0.356
I 0.743 0.363 0.145
I 0.260 0.870 0.756
I 0.728 0.870 0.635
I 0.769 0.370 0.866
I 0.256 0.862 0.518
I 0.241 0.362 0.983
I 0.272 0.369 0.258
I 0.732 0.871 0.881
I 0.764 0.371 0.620
I 0.225 0.869 0.243
I 0.410 0.612 0.621
I 0.086 0.112 0.879
I 0.906 0.615 0.509
I 0.590 0.115 0.992
I 0.260 0.373 0.507
I 0.762 0.869 0.117
I 0.734 0.369 0.384
I 0.236 0.873 0.993
I 0.938 0.623 0.982
I 0.057 0.124 0.356
I 0.441 0.624 0.145
I 0.559 0.123 0.519
I 0.936 0.616 0.745
I 0.560 0.116 0.756
I 0.434 0.615 0.383
I 0.062 0.115 0.118
Sc has 6 I at 2.86–2.89 Å; Sn has 6 I at 2.97–3.38 Å.
Volume 38.49 Å³/atom. Energy +2.7 meV/atom.

S26, with 44 atoms in the cell that was calculated:
Pc; a 14.258, b 7.340, c 18.609, α 90.0, β 119.6, γ 90.0
Sc 2a 0.194 0.410 0.186
Sc 2a 0.799 0.090 0.290
Sc 2a 0.557 0.086 0.047
Sc 2a 0.437 0.415 0.428
Sn 2a 0.922 0.592 0.414
Sn 2a 0.072 0.910 0.062
I 2a 0.981 0.258 0.102
I 2a 0.819 0.757 0.939
I 2a 0.644 0.407 0.012
I 2a 0.528 0.910 0.900
I 2a 0.407 0.564 0.276
I 2a 0.100 0.270 0.714
I 2a 0.708 0.773 0.322
I 2a 0.770 0.064 0.638
I 2a 0.286 0.090 0.156
I 2a 0.889 0.588 0.760
I 2a 0.586 0.239 0.199
I 2a 0.223 0.733 0.839
I 2a 0.175 0.440 0.536
I 2a 0.351 0.738 0.462
I 2a 0.464 0.237 0.575
I 2a 0.013 0.940 0.373
Sc has 6 I at 2.87–2.89 Å; Sn has 6 I at 2.96–3.38 Å.
Volume 38.49 Å³/atom. Energy +2.8 meV/atom.

S27, with 44 atoms in the cell that was calculated:
P1; a 7.334, b 13.852, c 16.970, α 90.0, β 90.0, γ 100.7
Sc 0.648 0.500 0.650
Sc 0.149 0.000 0.904
Sc 0.649 0.000 0.509
Sc 0.148 0.500 0.255
Sc 0.648 0.000 0.265
Sc 0.148 0.500 0.013
Sc 0.648 0.500 0.893
Sc 0.148 0.000 0.146
Sn 0.149 0.999 0.632
Sn 0.648 0.500 0.376
Sn 0.147 0.500 0.527
Sn 0.649 0.000 0.781
I 0.752 0.371 0.532
I 0.952 0.869 0.787
I 0.252 0.369 0.371
I 0.452 0.870 0.626
I 0.369 0.121 0.261
I 0.513 0.621 0.008
I 0.868 0.121 0.150
I 0.013 0.620 0.897
I 0.537 0.622 0.771
I 0.343 0.122 0.025
I 0.953 0.878 0.025
I 0.285 0.376 0.649
I 0.927 0.878 0.509
I 0.785 0.377 0.254
I 0.037 0.621 0.134
I 0.841 0.123 0.387
I 0.010 0.623 0.649
I 0.873 0.123 0.903
I 0.510 0.622 0.254
I 0.370 0.121 0.509
I 0.457 0.876 0.387
I 0.259 0.378 0.134
I 0.424 0.877 0.903
I 0.758 0.378 0.771
I 0.345 0.130 0.787
I 0.543 0.628 0.532
I 0.283 0.379 0.897
I 0.428 0.878 0.150
I 0.782 0.378 0.008
I 0.927 0.878 0.261
I 0.846 0.129 0.626
I 0.043 0.631 0.371
Sc has 6 I at 2.87–2.89 Å; Sn has 6 I at 2.97–3.38 Å.
Volume 38.50 Å³/atom. Energy +2.8 meV/atom.

S28, with 44 atoms in the cell that was calculated:
P1; a 7.337, b 15.041, c 16.968, α 114.8, β 90.0, γ 94.1
Sc 0.289 0.497 0.335
Sc 0.542 0.997 0.895
Sc 0.042 0.996 0.499
Sc 0.789 0.496 0.940
Sc 0.042 0.995 0.256
Sc 0.793 0.496 0.697
Sc 0.293 0.496 0.577
Sc 0.543 0.997 0.138
Sn 0.542 0.996 0.622
Sn 0.289 0.497 0.063
Sn 0.788 0.496 0.211
Sn 0.044 0.998 0.772
I 0.658 0.618 0.863
I 0.238 0.117 0.187
I 0.133 0.616 0.739
I 0.712 0.120 0.062
I 0.346 0.873 0.206
I 0.454 0.374 0.645
I 0.849 0.877 0.095
I 0.953 0.375 0.536
I 0.425 0.375 0.410
I 0.373 0.874 0.971
I 0.738 0.117 0.299
I 0.126 0.619 0.985
I 0.242 0.121 0.941
I 0.635 0.617 0.626
I 0.921 0.372 0.773
I 0.871 0.873 0.332
I 0.951 0.375 0.290
I 0.845 0.876 0.849
I 0.450 0.375 0.894
I 0.345 0.874 0.454
I 0.710 0.125 0.825
I 0.161 0.620 0.503
I 0.213 0.117 0.423
I 0.658 0.627 0.105
I 0.371 0.867 0.731
I 0.418 0.366 0.170
I 0.155 0.626 0.266
I 0.740 0.118 0.545
I 0.626 0.620 0.378
I 0.213 0.128 0.664
I 0.873 0.866 0.568
I 0.922 0.367 0.008
Sc has 6 I at 2.87–2.89 Å; Sn has 6 I at 2.97–3.39 Å.
Volume 38.50 Å³/atom. Energy +2.8 meV/atom.

S36, with 44 atoms in the cell that was calculated:
P-1; a 7.326, b 14.253, c 16.960, α 107.2, β 90.1, γ 90.2
Sc 2i 0.000 0.250 0.310
Sc 2i 0.006 0.250 0.552
Sc 2i 0.500 0.250 0.191
Sc 2i 0.493 0.250 0.948
Sn 2i 0.503 0.255 0.677
Sn 2i 0.996 0.245 0.823
I 2i 0.662 0.621 0.136
I 2i 0.678 0.128 0.275
I 2i 0.325 0.370 0.337
I 2i 0.153 0.127 0.400
I 2i 0.822 0.372 0.225
I 2i 0.184 0.628 0.027
I 2i 0.637 0.119 0.798
I 2i 0.175 0.130 0.163
I 2i 0.173 0.127 0.920
I 2i 0.862 0.381 0.702
I 2i 0.652 0.129 0.039
I 2i 0.347 0.373 0.101
I 2i 0.161 0.121 0.636
I 2i 0.316 0.872 0.473
I 2i 0.674 0.627 0.420
I 2i 0.152 0.629 0.538
Sc has 6 I at 2.87–2.88 Å; Sn has 6 I at 2.97–3.38 Å.
Volume 38.45 Å³/atom. Energy +3.6 meV/atom.
By those neighbours, the Sc polyhedra share edges with one another and form chains; the Sn polyhedra share edges with one another and form chains. All the bonds between cations and anions together form sheets.

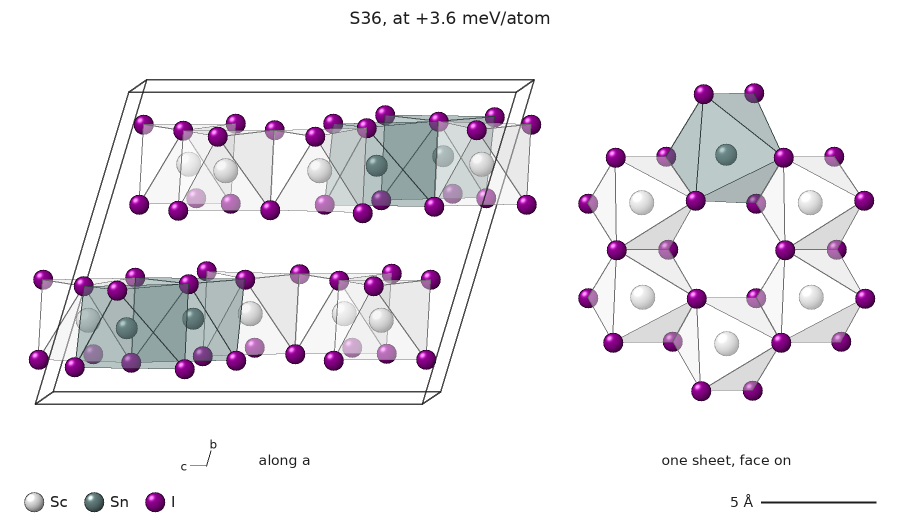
S36, at +3.6 meV/atom, seen along a (left) and as one sheet, face on (right), with its conventional cell outlined. Polyhedra are drawn round Sc and Sn.

The lowest state's formation energy from the elements is -1.187 eV per atom. It lies at +5.7 meV/atom against the lowest mixture of the competing phases that were tried. At 0 K in this potential, Sc2SnI8 is unstable against decomposition into ScI3 and SnI2. In this potential, at 100, 200, 300, 450, 600 and 750 K Sc2SnI8 is unstable, and would split into ScI3 and SnI2; at 900 K it is unstable, and would split into ScI3 and SnI2 gas.
